# The search for the structures of TiSi3PbSe9

The nominal charges in TiSi3PbSe9 are Ti +4, Si +4, Pb +2 and Se -2. A search relaxed 33873 starts, in cells of up to 56 atoms, and found 3247 distinct states, numbered from the lowest. These energies come from a learned interatomic potential, not from DFT, and are for static structures at zero pressure. They are in meV per atom above the lowest state. A structure is given by its space group, its conventional cell in Å and degrees, and one atom of each site, with its Wyckoff position and fractional coordinates. Wave vectors and meshes refer to the primitive cell that was calculated, which isn't always the one printed. An atom's neighbours are those within 1.2 times the distance of its nearest, with each distance scaled by the two atoms' covalent radii, and any within the sum of those radii.

## The course of the search

Of the states, 11 lie within 5 meV/atom of the lowest, 40 within 10, 489 within 25, 1406 within 50 and 1949 within 100. After the first search, 3 more lineages each began from starts of their own, and then all were merged. Before the merger the first search ended at 0.0 meV/atom, and the others at +0.8, +10.7 and +0.8. No start reached the lowest state directly: it came from changing or reordering another. Within 50 meV/atom of it, starts reached 1400 states, 999 of them only once and 106 twice. By the Chao1 estimate about 4659 more in that range were missed.

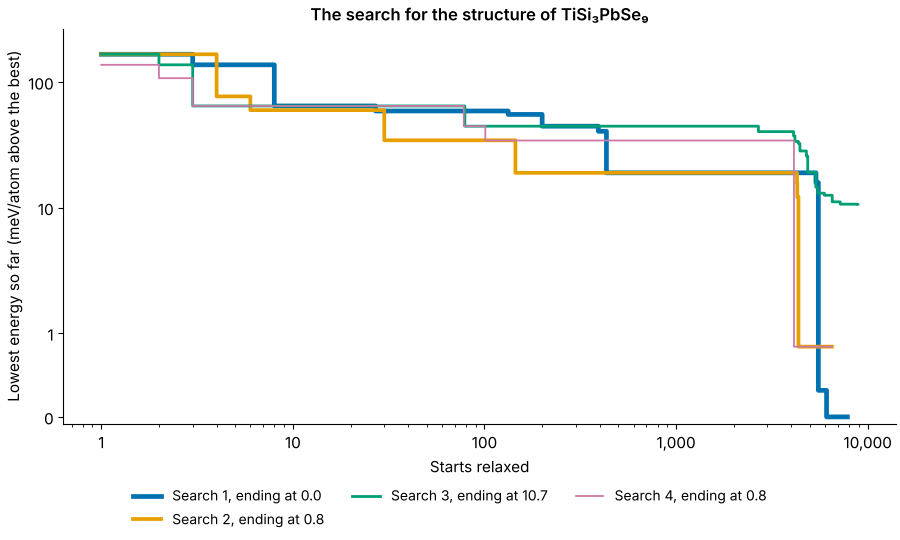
The lowest energy against the number of starts in 4 independent searches, which ended at 0.0, 0.8, 10.7 and 0.8 meV/atom above the lowest state. They were then merged, and 3,960 more starts, not shown, found nothing lower. The energy axis is linear up to 1 meV/atom and logarithmic above.

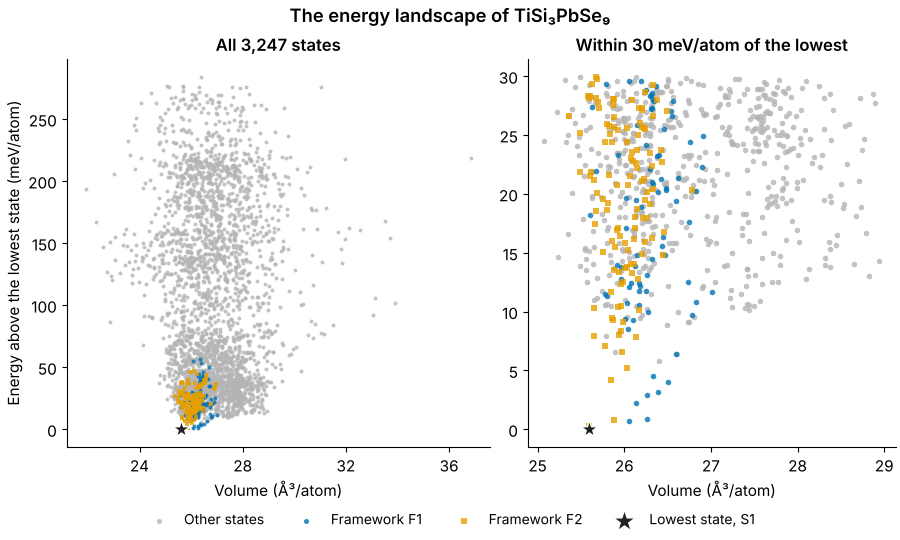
The energy and volume of the 3,247 states that the search relaxed fully, of which 737 lie within 30 meV/atom of the lowest. The lowest, S1, has space group P-1 and 25.59 Å³/atom. Only the lower starts were followed to the end, so high states are under-counted. A framework's colour marks any state that loosely matches its geometry, in a cell of any size.

## The low-lying structures

S1, with 56 atoms in the cell that was calculated:
P-1; a 6.079, b 14.423, c 16.585, α 84.7, β 88.7, γ 81.9
Ti 2i 0.262 0.207 0.951
Ti 2i 0.690 0.273 0.040
Si 2i 0.528 0.342 0.445
Si 2i 0.383 0.177 0.532
Si 2i 0.993 0.418 0.337
Si 2i 0.921 0.097 0.639
Si 2i 0.833 0.194 0.827
Si 2i 0.112 0.294 0.160
Pb 2i 0.524 0.493 0.176
Pb 2i 0.413 0.996 0.798
Se 2i 0.583 0.119 0.020
Se 2i 0.368 0.361 0.970
Se 2i 0.485 0.288 0.179
Se 2i 0.385 0.323 0.572
Se 2i 0.053 0.167 0.095
Se 2i 0.854 0.397 0.465
Se 2i 0.531 0.195 0.406
Se 2i 0.340 0.459 0.359
Se 2i 0.461 0.194 0.811
Se 2i 0.979 0.275 0.290
Se 2i 0.896 0.315 0.899
Se 2i 0.951 0.232 0.698
Se 2i 0.956 0.036 0.289
Se 2i 0.904 0.411 0.081
Se 2i 0.047 0.075 0.902
Se 2i 0.573 0.058 0.616
Se 2i 0.137 0.452 0.740
Se 2i 0.054 0.127 0.511
Ti has 6 Se at 2.42–2.74 Å; Si has 4 Se at 2.21–2.31 Å; Pb has 5 Se at 2.76–3.31 Å.
Volume 25.59 Å³/atom. Energy 0.0 meV/atom.
By those neighbours, the Ti polyhedra share edges with one another and form chains; the Si polyhedra share corners and edges with one another and form chains; no two Pb share an anion. All the bonds between cations and anions together form a three-dimensional network.

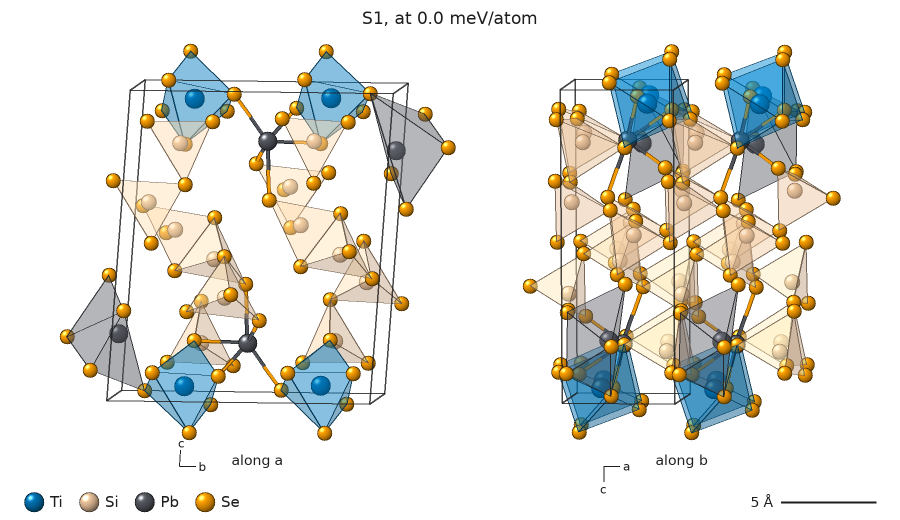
S1, at 0.0 meV/atom, seen along a (left) and along b (right), with its conventional cell outlined. Polyhedra are drawn round Ti, Si and Pb where four to nine neighbours enclose it.

S2, with 28 atoms in the cell that was calculated:
P-1; a 6.082, b 7.178, c 16.657, α 84.6, β 88.9, γ 81.8
Ti 2i 0.284 0.436 0.955
Si 2i 0.574 0.664 0.456
Si 2i 0.037 0.817 0.348
Si 2i 0.859 0.407 0.833
Pb 2i 0.554 0.991 0.189
Se 2i 0.608 0.256 0.023
Se 2i 0.514 0.585 0.184
Se 2i 0.428 0.631 0.582
Se 2i 0.080 0.347 0.097
Se 2i 0.901 0.770 0.476
Se 2i 0.384 0.898 0.370
Se 2i 0.017 0.537 0.296
Se 2i 0.907 0.081 0.274
Se 2i 0.930 0.834 0.090
Ti has 6 Se at 2.43–2.71 Å; Si has 4 Se at 2.21–2.31 Å; Pb has 5 Se at 2.78–3.24 Å.
Volume 25.59 Å³/atom. Energy +0.3 meV/atom.
By those neighbours, the Ti polyhedra share edges with one another and form chains; the Si polyhedra share corners and edges with one another and form chains; no two Pb share an anion. All the bonds between cations and anions together form a three-dimensional network.

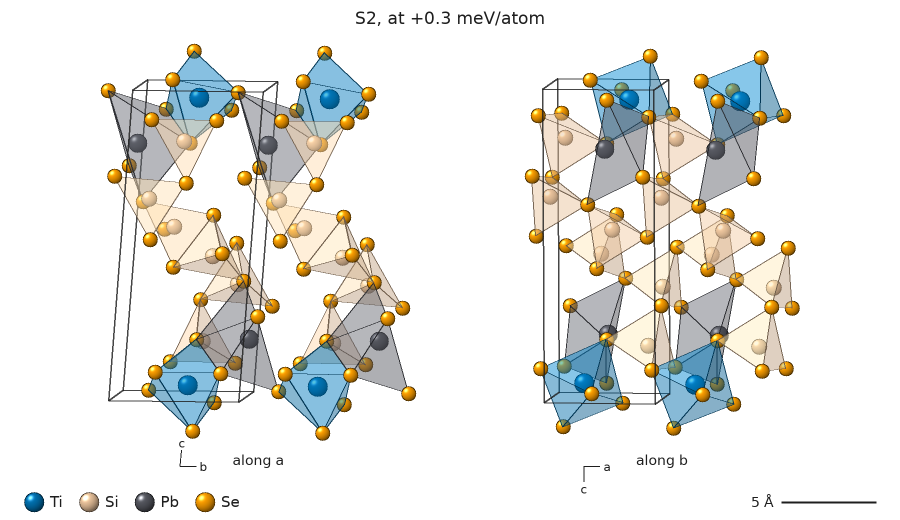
S2, at +0.3 meV/atom, seen along a (left) and along b (right), with its conventional cell outlined. Polyhedra are drawn round Ti, Si and Pb.

S3, with 42 atoms in the cell that was calculated:
P1; a 3.602, b 9.347, c 33.184, α 90.7, β 93.1, γ 101.1
Ti 0.883 0.778 0.706
Ti 0.193 0.690 0.407
Ti 0.851 0.338 0.072
Si 0.784 0.400 0.884
Si 0.948 0.718 0.894
Si 0.551 0.073 0.747
Si 0.460 0.073 0.563
Si 0.614 0.394 0.550
Si 0.525 0.395 0.367
Si 0.120 0.722 0.227
Si 0.274 0.041 0.216
Si 0.183 0.043 0.030
Pb 0.199 0.423 0.693
Pb 0.875 0.043 0.420
Pb 0.535 0.692 0.085
Se 0.011 0.961 0.779
Se 0.848 0.577 0.837
Se 0.529 0.876 0.899
Se 0.342 0.655 0.747
Se 0.785 0.640 0.647
Se 0.675 0.311 0.756
Se 0.471 0.975 0.683
Se 0.885 0.542 0.941
Se 0.203 0.242 0.879
Se 0.290 0.826 0.466
Se 0.496 0.202 0.505
Se 0.187 0.548 0.542
Se 0.607 0.495 0.430
Se 0.064 0.505 0.334
Se 0.401 0.157 0.357
Se 0.734 0.813 0.365
Se 0.579 0.265 0.608
Se 0.887 0.919 0.570
Se 0.949 0.475 0.131
Se 0.157 0.855 0.169
Se 0.849 0.197 0.211
Se 0.264 0.142 0.094
Se 0.723 0.155 0.998
Se 0.059 0.805 0.021
Se 0.392 0.461 0.031
Se 0.235 0.908 0.273
Se 0.545 0.566 0.232
Ti has 5 Se at 2.30–2.67 Å; Si has 4 Se at 2.20–2.34 Å; Pb has 5 Se at 2.74–3.12 Å.
Volume 26.06 Å³/atom. Energy +0.7 meV/atom.
By those neighbours, the Ti polyhedra share edges with one another and form chains; the Si polyhedra share corners and edges with one another and form chains; the Pb polyhedra share edges with one another and form chains. All the bonds between cations and anions together form chains and sheets.

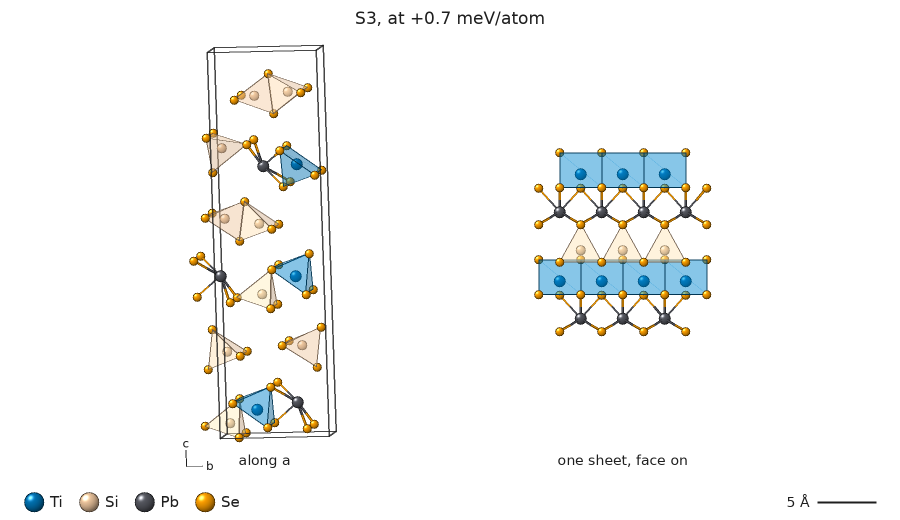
S3, at +0.7 meV/atom, seen along a (left) and as one sheet, face on (right), with its conventional cell outlined. Polyhedra are drawn round Ti and Si.

S4, with 56 atoms in the cell that was calculated:
P-1; a 6.079, b 14.481, c 16.542, α 84.8, β 88.4, γ 88.5
Ti 2i 0.691 0.706 0.451
Ti 2i 0.125 0.778 0.541
Si 2i 0.993 0.843 0.947
Si 2i 0.800 0.678 0.032
Si 2i 0.478 0.919 0.839
Si 2i 0.314 0.597 0.139
Si 2i 0.255 0.692 0.331
Si 2i 0.556 0.800 0.662
Pb 2i 0.026 0.997 0.679
Pb 2i 0.764 0.497 0.297
Se 2i 0.980 0.624 0.527
Se 2i 0.829 0.861 0.469
Se 2i 0.926 0.797 0.680
Se 2i 0.842 0.822 0.075
Se 2i 0.459 0.675 0.597
Se 2i 0.331 0.898 0.968
Se 2i 0.953 0.699 0.905
Se 2i 0.835 0.958 0.861
Se 2i 0.884 0.694 0.312
Se 2i 0.417 0.779 0.791
Se 2i 0.351 0.813 0.400
Se 2i 0.387 0.727 0.201
Se 2i 0.605 0.537 0.791
Se 2i 0.379 0.914 0.581
Se 2i 0.435 0.575 0.407
Se 2i 0.956 0.560 0.114
Se 2i 0.610 0.954 0.238
Se 2i 0.457 0.630 0.011
Ti has 6 Se at 2.41–2.77 Å; Si has 4 Se at 2.21–2.31 Å; Pb has 5 Se at 2.77–3.26 Å.
Volume 25.88 Å³/atom. Energy +0.8 meV/atom.
By those neighbours, the Ti polyhedra share edges with one another and form chains; the Si polyhedra share corners and edges with one another and form chains; no two Pb share an anion. All the bonds between cations and anions together form a three-dimensional network.

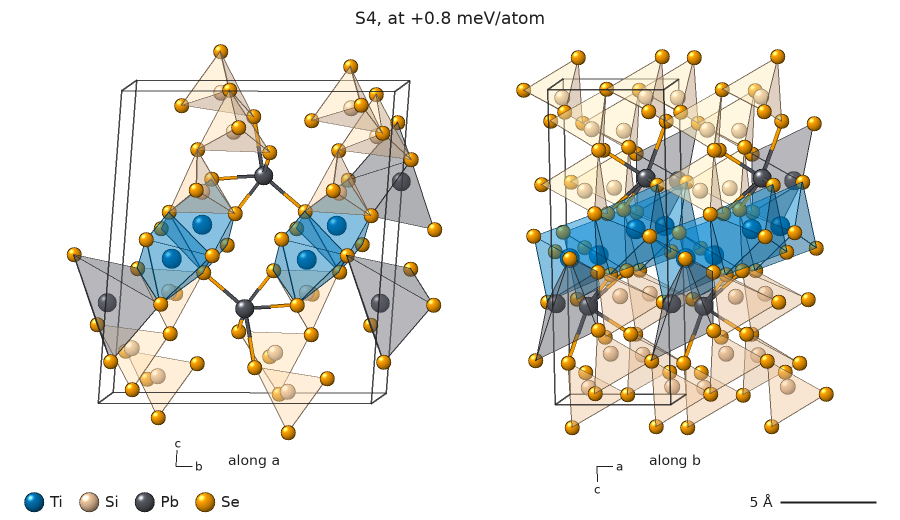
S4, at +0.8 meV/atom, seen along a (left) and along b (right), with its conventional cell outlined. Polyhedra are drawn round Ti, Si and Pb where four to nine neighbours enclose it.

S5, with 14 atoms in the cell that was calculated:
Cm; a 18.521, b 3.605, c 11.390, α 90.0, β 104.8, γ 90.0
Ti 2a 0.116 0.000 0.781
Si 2a 0.393 0.000 0.348
Si 2a 0.230 0.000 0.315
Si 2a 0.488 0.000 0.897
Pb 2a 0.282 0.500 0.736
Se 2a 0.325 0.000 0.489
Se 2a 0.374 0.000 0.922
Se 2a 0.150 0.500 0.298
Se 2a 0.473 0.500 0.365
Se 2a 0.152 0.000 0.602
Se 2a 0.198 0.500 0.904
Se 2a 0.298 0.000 0.177
Se 2a 0.008 0.500 0.708
Se 2a 0.058 0.000 0.995
Ti has 5 Se at 2.31–2.66 Å; Si has 4 Se at 2.20–2.34 Å; Pb has 5 Se at 2.75–3.08 Å.
Volume 26.26 Å³/atom. Energy +0.8 meV/atom.
By those neighbours, the Ti polyhedra share edges with one another and form chains; the Si polyhedra share corners and edges with one another and form chains; the Pb polyhedra share edges with one another and form chains. All the bonds between cations and anions together form chains and sheets.

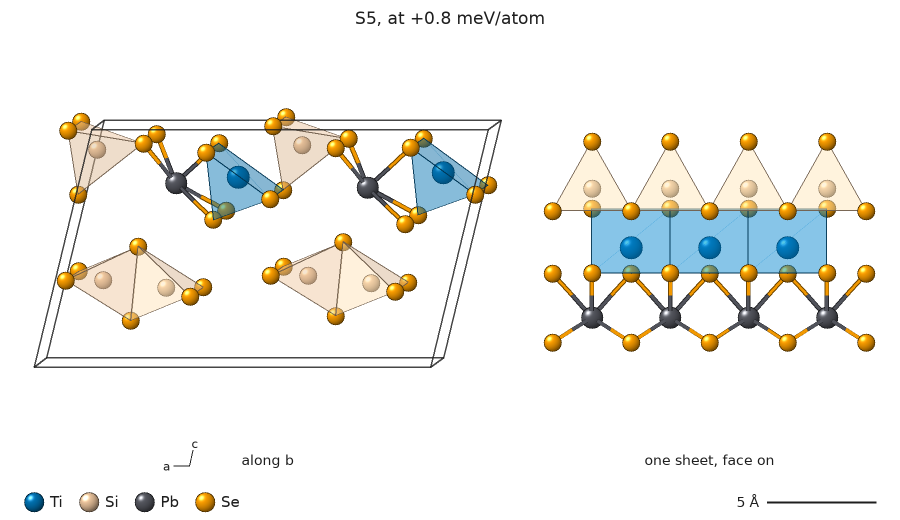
S5, at +0.8 meV/atom, seen along b (left) and as one sheet, face on (right), with its conventional cell outlined. Polyhedra are drawn round Ti and Si.

S6, with 42 atoms in the cell that was calculated:
P1; a 3.601, b 9.315, c 33.335, α 89.9, β 89.8, γ 79.0
Ti 0.024 0.807 0.292
Ti 0.107 0.678 0.594
Ti 0.258 0.346 0.928
Si 0.217 0.418 0.115
Si 0.059 0.736 0.104
Si 0.379 0.097 0.250
Si 0.931 0.051 0.437
Si 0.774 0.371 0.452
Si 0.752 0.386 0.634
Si 0.082 0.718 0.773
Si 0.922 0.038 0.784
Si 0.903 0.054 0.969
Pb 0.695 0.451 0.303
Pb 0.432 0.031 0.581
Pb 0.583 0.700 0.915
Se 0.937 0.983 0.218
Se 0.127 0.599 0.161
Se 0.481 0.894 0.100
Se 0.587 0.680 0.251
Se 0.088 0.672 0.350
Se 0.257 0.336 0.241
Se 0.424 0.007 0.314
Se 0.149 0.555 0.058
Se 0.795 0.260 0.120
Se 0.043 0.810 0.535
Se 0.864 0.178 0.495
Se 0.197 0.526 0.461
Se 0.706 0.480 0.571
Se 0.194 0.499 0.666
Se 0.871 0.148 0.644
Se 0.543 0.804 0.635
Se 0.843 0.245 0.394
Se 0.508 0.897 0.428
Se 0.194 0.479 0.869
Se 0.011 0.855 0.830
Se 0.345 0.195 0.790
Se 0.857 0.147 0.906
Se 0.345 0.169 0.001
Se 0.023 0.816 0.978
Se 0.694 0.473 0.968
Se 0.994 0.901 0.727
Se 0.660 0.561 0.768
Ti has 5 Se at 2.30–2.67 Å; Si has 4 Se at 2.20–2.34 Å; Pb has 5 Se at 2.72–3.14 Å.
Volume 26.13 Å³/atom. Energy +2.2 meV/atom.
By those neighbours, the Ti polyhedra share edges with one another and form chains; the Si polyhedra share corners and edges with one another and form chains; the Pb polyhedra share edges with one another and form chains. All the bonds between cations and anions together form chains and sheets.

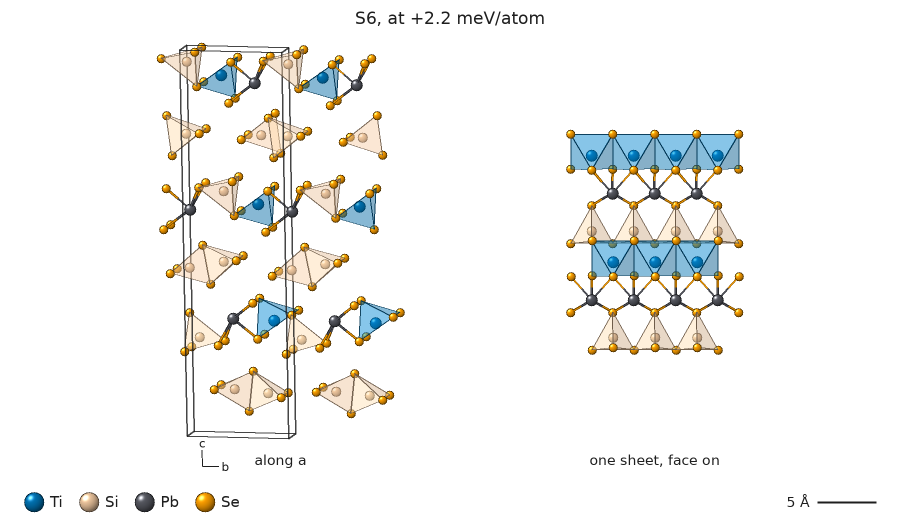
S6, at +2.2 meV/atom, seen along a (left) and as one sheet, face on (right), with its conventional cell outlined. Polyhedra are drawn round Ti and Si.

S7, with 42 atoms in the cell that was calculated:
P1; a 3.601, b 9.344, c 33.467, α 91.2, β 93.1, γ 101.1
Ti 0.465 0.151 0.293
Ti 0.701 0.316 0.594
Ti 0.052 0.682 0.927
Si 0.114 0.621 0.115
Si 0.950 0.304 0.102
Si 0.797 0.856 0.252
Si 0.426 0.925 0.437
Si 0.276 0.607 0.453
Si 0.369 0.612 0.634
Si 0.779 0.293 0.773
Si 0.626 0.974 0.783
Si 0.721 0.978 0.968
Pb 0.148 0.506 0.305
Pb 0.017 0.962 0.581
Pb 0.368 0.328 0.914
Se 0.336 0.965 0.220
Se 0.047 0.441 0.160
Se 0.368 0.147 0.096
Se 0.005 0.272 0.252
Se 0.564 0.291 0.352
Se 0.673 0.617 0.243
Se 0.879 0.956 0.316
Se 0.018 0.485 0.057
Se 0.696 0.779 0.121
Se 0.602 0.177 0.535
Se 0.395 0.804 0.496
Se 0.703 0.454 0.461
Se 0.286 0.510 0.571
Se 0.830 0.502 0.666
Se 0.492 0.850 0.643
Se 0.160 0.193 0.635
Se 0.306 0.727 0.394
Se 0.998 0.078 0.429
Se 0.953 0.543 0.868
Se 0.743 0.162 0.829
Se 0.051 0.818 0.789
Se 0.639 0.878 0.904
Se 0.181 0.867 0.999
Se 0.844 0.217 0.977
Se 0.511 0.560 0.967
Se 0.662 0.105 0.727
Se 0.354 0.448 0.767
Ti has 5 Se at 2.30–2.67 Å; Si has 4 Se at 2.20–2.34 Å; Pb has 5 Se at 2.73–3.12 Å.
Volume 26.26 Å³/atom. Energy +3.0 meV/atom.
By those neighbours, the Ti polyhedra share edges with one another and form chains; the Si polyhedra share corners and edges with one another and form chains; the Pb polyhedra share edges with one another and form chains. All the bonds between cations and anions together form chains and sheets.

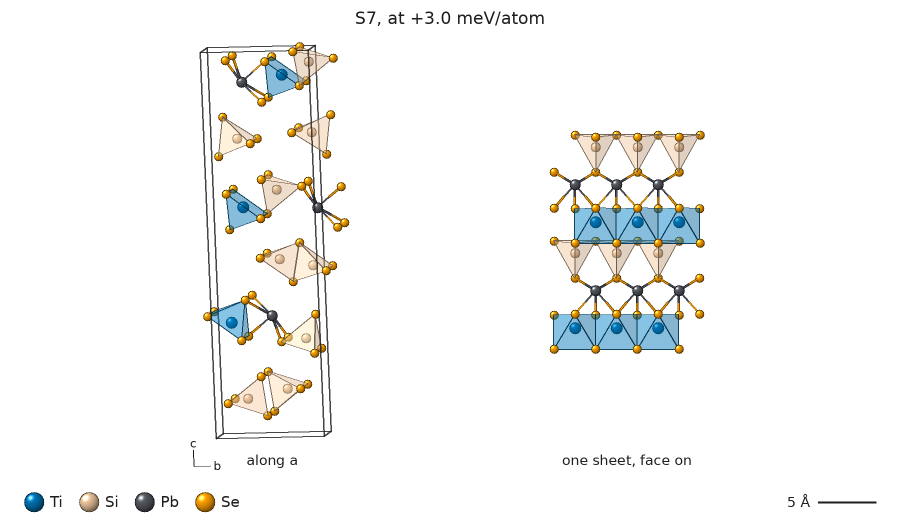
S7, at +3.0 meV/atom, seen along a (left) and as one sheet, face on (right), with its conventional cell outlined. Polyhedra are drawn round Ti and Si.

S8, with 14 atoms in the cell that was calculated:
P1; a 3.605, b 9.516, c 11.289, α 98.2, β 99.1, γ 100.9
Ti 0.090 0.264 0.783
Si 0.173 0.860 0.349
Si 0.997 0.540 0.318
Si 0.509 0.994 0.892
Pb 0.730 0.594 0.733
Se 0.170 0.712 0.491
Se 0.406 0.765 0.915
Se 0.411 0.383 0.301
Se 0.760 0.018 0.365
Se 0.043 0.351 0.602
Se 0.727 0.416 0.907
Se 0.002 0.688 0.178
Se 0.449 0.058 0.705
Se 0.123 0.122 0.993
Ti has 5 Se at 2.31–2.66 Å; Si has 4 Se at 2.19–2.34 Å; Pb has 5 Se at 2.77–3.06 Å.
Volume 26.39 Å³/atom. Energy +3.1 meV/atom.
By those neighbours, the Ti polyhedra share edges with one another and form chains; the Si polyhedra share corners and edges with one another and form chains; the Pb polyhedra share edges with one another and form chains. All the bonds between cations and anions together form chains and sheets.

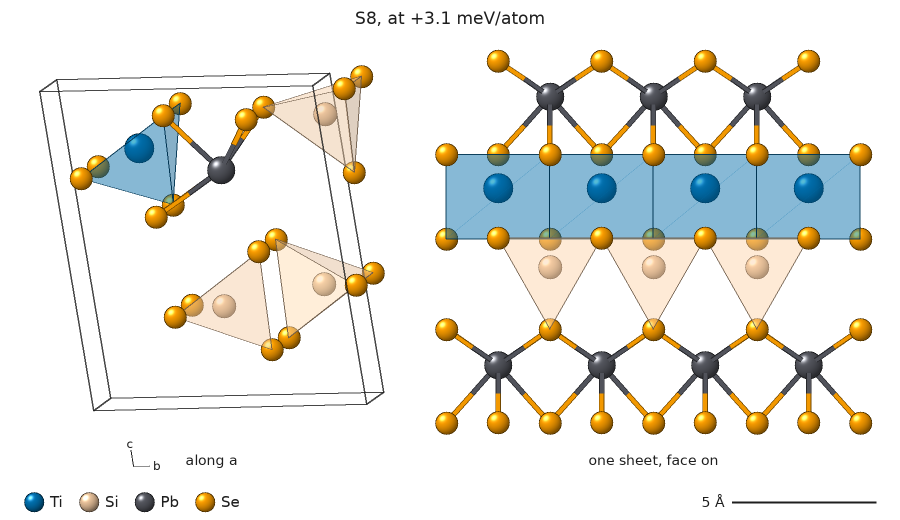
S8, at +3.1 meV/atom, seen along a (left) and as one sheet, face on (right), with its conventional cell outlined. Polyhedra are drawn round Ti and Si.

S9, with 14 atoms in the cell that was calculated:
P1; a 3.603, b 9.479, c 11.334, α 100.6, β 95.3, γ 100.5
Ti 0.146 0.236 0.778
Si 0.302 0.818 0.347
Si 0.136 0.496 0.316
Si 0.546 0.970 0.889
Pb 0.802 0.567 0.731
Se 0.281 0.675 0.489
Se 0.443 0.743 0.913
Se 0.557 0.338 0.300
Se 0.882 0.977 0.364
Se 0.140 0.318 0.599
Se 0.755 0.392 0.901
Se 0.154 0.640 0.177
Se 0.522 0.027 0.703
Se 0.138 0.103 0.989
Ti has 5 Se at 2.31–2.67 Å; Si has 4 Se at 2.19–2.34 Å; Pb has 5 Se at 2.77–3.08 Å.
Volume 26.50 Å³/atom. Energy +4.0 meV/atom.
By those neighbours, the Ti polyhedra share edges with one another and form chains; the Si polyhedra share corners and edges with one another and form chains; the Pb polyhedra share edges with one another and form chains. All the bonds between cations and anions together form chains and sheets.

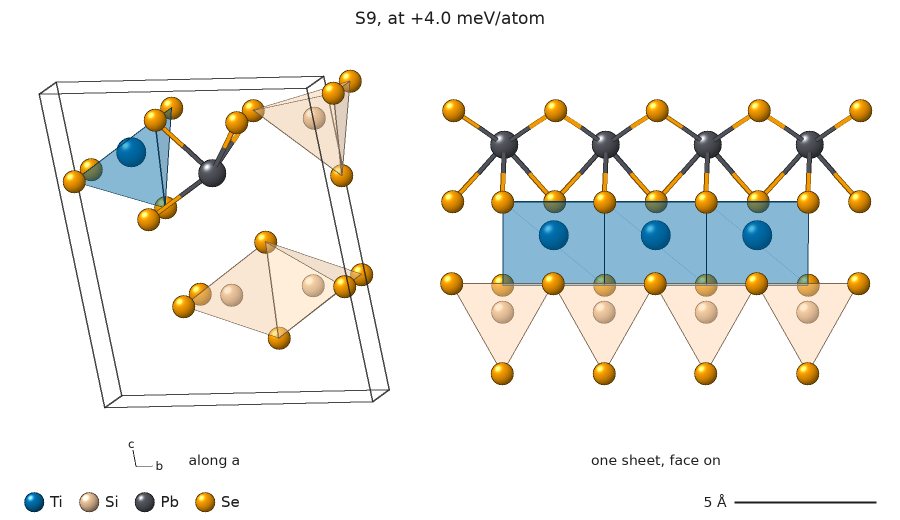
S9, at +4.0 meV/atom, seen along a (left) and as one sheet, face on (right), with its conventional cell outlined. Polyhedra are drawn round Ti and Si.

S10, with 56 atoms in the cell that was calculated:
P1; a 6.085, b 14.515, c 16.524, α 84.0, β 87.7, γ 86.3
Ti 0.685 0.701 0.456
Ti 0.116 0.773 0.543
Ti 0.878 0.228 0.462
Ti 0.303 0.308 0.548
Si 0.965 0.848 0.944
Si 0.788 0.683 0.032
Si 0.446 0.923 0.836
Si 0.309 0.599 0.139
Si 0.252 0.688 0.332
Si 0.539 0.799 0.660
Si 0.207 0.319 0.972
Si 0.026 0.154 0.059
Si 0.681 0.404 0.862
Si 0.543 0.079 0.167
Si 0.448 0.200 0.343
Si 0.719 0.316 0.671
Pb 0.996 0.998 0.674
Pb 0.771 0.492 0.295
Pb 0.078 0.521 0.716
Pb 0.989 0.003 0.331
Se 0.981 0.617 0.533
Se 0.813 0.854 0.468
Se 0.908 0.795 0.680
Se 0.814 0.826 0.072
Se 0.454 0.672 0.601
Se 0.296 0.903 0.965
Se 0.941 0.704 0.904
Se 0.798 0.963 0.857
Se 0.883 0.686 0.317
Se 0.399 0.782 0.791
Se 0.339 0.808 0.401
Se 0.377 0.727 0.201
Se 0.614 0.534 0.780
Se 0.353 0.912 0.577
Se 0.443 0.571 0.408
Se 0.954 0.564 0.114
Se 0.640 0.951 0.247
Se 0.450 0.634 0.010
Se 0.171 0.149 0.541
Se 0.001 0.383 0.470
Se 0.087 0.330 0.685
Se 0.051 0.298 0.100
Se 0.641 0.195 0.603
Se 0.537 0.375 0.991
Se 0.179 0.176 0.931
Se 0.032 0.440 0.894
Se 0.079 0.204 0.324
Se 0.608 0.275 0.803
Se 0.530 0.327 0.403
Se 0.590 0.218 0.213
Se 0.349 0.050 0.755
Se 0.532 0.432 0.595
Se 0.632 0.089 0.428
Se 0.191 0.039 0.146
Se 0.394 0.464 0.210
Se 0.693 0.101 0.038
Ti has 6 Se at 2.40–2.74 Å; Si has 4 Se at 2.21–2.32 Å; Pb has 4 or 5 Se at 2.76–3.26 Å.
Volume 25.85 Å³/atom. Energy +4.2 meV/atom.
By those neighbours, the Ti polyhedra share edges with one another and form chains; the Si polyhedra share corners and edges with one another and form chains; no two Pb share an anion. All the bonds between cations and anions together form a three-dimensional network.

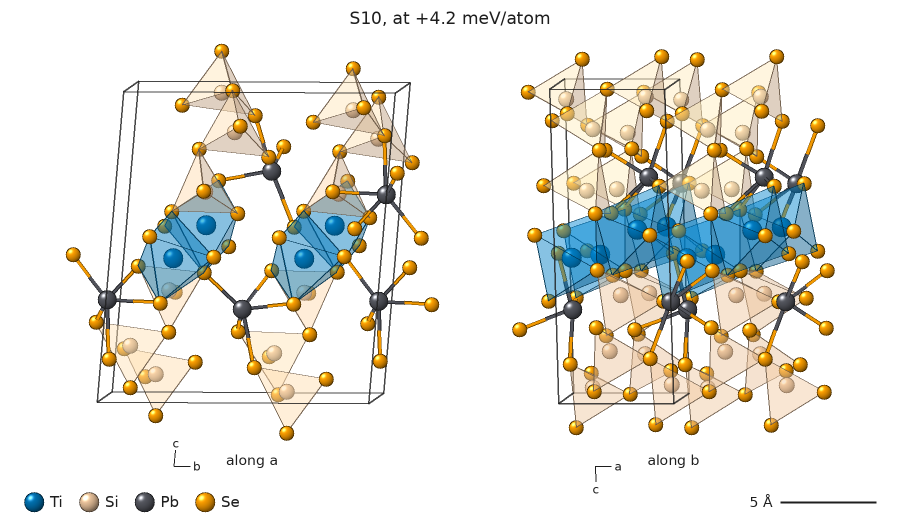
S10, at +4.2 meV/atom, seen along a (left) and along b (right), with its conventional cell outlined. Polyhedra are drawn round Ti and Si.

S11, with 42 atoms in the cell that was calculated:
Cm; a 18.168, b 3.599, c 34.981, α 90.0, β 104.8, γ 90.0
Ti 2a 0.576 0.500 0.295
Ti 2a 0.752 0.000 0.590
Ti 2a 0.677 0.000 0.931
Si 2a 0.235 0.500 0.119
Si 2a 0.069 0.500 0.105
Si 2a 0.411 0.000 0.254
Si 2a 0.492 0.000 0.436
Si 2a 0.335 0.000 0.449
Si 2a 0.418 0.000 0.632
Si 2a 0.807 0.000 0.778
Si 2a 0.641 0.000 0.763
Si 2a 0.843 0.500 0.975
Pb 2a 0.261 0.500 0.308
Pb 2a 0.567 0.500 0.578
Pb 2a 0.491 0.500 0.918
Se 2a 0.453 0.500 0.223
Se 2a 0.161 0.500 0.162
Se 2a 0.487 0.500 0.098
Se 2a 0.620 0.000 0.255
Se 2a 0.671 0.500 0.353
Se 2a 0.286 0.000 0.245
Se 2a 0.487 0.000 0.317
Se 2a 0.143 0.500 0.061
Se 2a 0.317 0.000 0.125
Se 2a 0.657 0.000 0.532
Se 2a 0.452 0.000 0.493
Se 2a 0.261 0.500 0.456
Se 2a 0.342 0.000 0.569
Se 2a 0.375 0.500 0.663
Se 2a 0.542 0.000 0.641
Se 2a 0.707 0.500 0.630
Se 2a 0.375 0.000 0.392
Se 2a 0.566 0.500 0.429
Se 2a 0.584 0.000 0.873
Se 2a 0.733 0.000 0.821
Se 2a 0.559 0.500 0.756
Se 2a 0.769 0.500 0.912
Se 2a 0.301 0.500 0.006
Se 2a 0.968 0.500 0.982
Se 2a 0.630 0.500 0.971
Se 2a 0.716 0.000 0.720
Se 2a 0.890 0.500 0.786
Ti has 5 Se at 2.30–2.67 Å; Si has 4 Se at 2.20–2.34 Å; Pb has 5 Se at 2.72–3.16 Å.
Volume 26.33 Å³/atom. Energy +4.6 meV/atom.
By those neighbours, the Ti polyhedra share edges with one another and form chains; the Si polyhedra share corners and edges with one another and form chains; the Pb polyhedra share edges with one another and form chains. All the bonds between cations and anions together form chains and sheets.

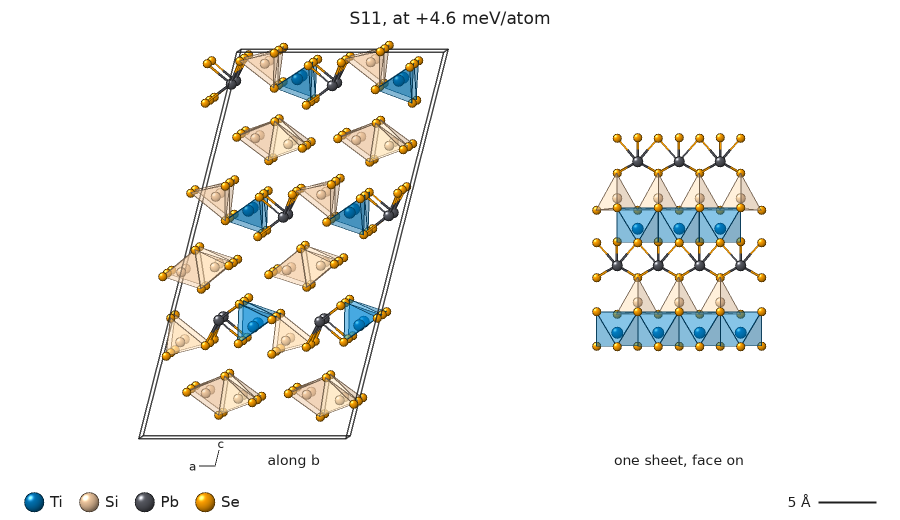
S11, at +4.6 meV/atom, seen along b (left) and as one sheet, face on (right), with its conventional cell outlined. Polyhedra are drawn round Ti and Si.

S12, with 56 atoms in the cell that was calculated:
P1; a 6.110, b 14.633, c 16.583, α 94.6, β 93.0, γ 98.8
Ti 0.714 0.792 0.948
Ti 0.259 0.713 0.035
Ti 0.737 0.289 0.959
Ti 0.291 0.205 0.047
Si 0.340 0.663 0.448
Si 0.606 0.829 0.533
Si 0.816 0.582 0.340
Si 0.131 0.910 0.639
Si 0.155 0.810 0.828
Si 0.812 0.691 0.155
Si 0.425 0.173 0.463
Si 0.524 0.347 0.553
Si 0.889 0.091 0.357
Si 0.082 0.420 0.663
Si 0.164 0.310 0.842
Si 0.846 0.185 0.167
Pb 0.222 0.494 0.187
Pb 0.738 0.009 0.798
Pb 0.265 0.987 0.194
Pb 0.666 0.502 0.803
Se 0.461 0.869 0.024
Se 0.512 0.634 0.959
Se 0.447 0.693 0.173
Se 0.500 0.687 0.577
Se 0.967 0.815 0.091
Se 0.446 0.546 0.367
Se 0.441 0.806 0.405
Se 0.979 0.611 0.468
Se 0.522 0.811 0.810
Se 0.960 0.715 0.286
Se 0.006 0.688 0.895
Se 0.001 0.778 0.698
Se 0.902 0.955 0.288
Se 0.941 0.578 0.075
Se 0.028 0.926 0.907
Se 0.502 0.947 0.614
Se 0.747 0.469 0.627
Se 0.966 0.877 0.511
Se 0.485 0.363 0.038
Se 0.532 0.129 0.966
Se 0.480 0.184 0.185
Se 0.537 0.205 0.598
Se 0.990 0.306 0.098
Se 0.058 0.132 0.482
Se 0.574 0.312 0.420
Se 0.521 0.053 0.386
Se 0.530 0.310 0.822
Se 0.010 0.220 0.294
Se 0.025 0.183 0.905
Se 0.010 0.279 0.712
Se 0.826 0.452 0.264
Se 0.972 0.071 0.087
Se 0.039 0.421 0.921
Se 0.240 0.540 0.747
Se 0.117 0.043 0.711
Se 0.197 0.401 0.536
Ti has 6 Se at 2.38–2.76 Å; Si has 4 Se at 2.21–2.34 Å; Pb has 4 to 6 Se at 2.78–3.36 Å (uncounted ones from 3.46).
Volume 26.03 Å³/atom. Energy +5.2 meV/atom.
By those neighbours, the Ti polyhedra share edges with one another and form chains; the Si polyhedra share corners and edges with one another and form chains; no two Pb share an anion. All the bonds between cations and anions together form a three-dimensional network.

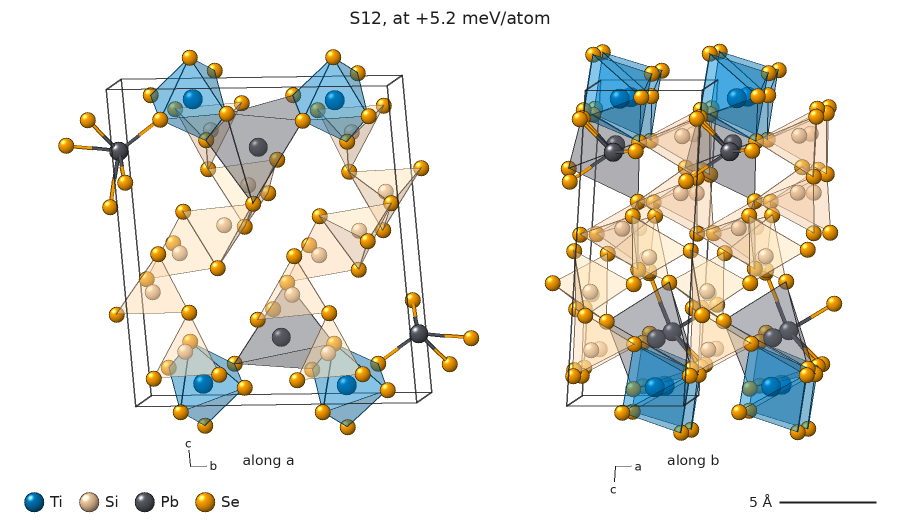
S12, at +5.2 meV/atom, seen along a (left) and along b (right), with its conventional cell outlined. Polyhedra are drawn round Ti, Si and Pb where four to nine neighbours enclose it.

S13, with 28 atoms in the cell that was calculated:
P1; a 7.157, b 9.218, c 12.347, α 108.5, β 98.3, γ 101.2
Ti 0.560 0.126 0.778
Ti 0.063 0.129 0.779
Si 0.348 0.762 0.290
Si 0.281 0.458 0.325
Si 0.293 0.912 0.919
Si 0.849 0.762 0.290
Si 0.782 0.459 0.328
Si 0.794 0.914 0.922
Pb 0.346 0.372 0.664
Pb 0.906 0.534 0.772
Se 0.377 0.708 0.458
Se 0.734 0.687 0.947
Se 0.000 0.308 0.346
Se 0.132 0.913 0.274
Se 0.534 0.133 0.590
Se 0.886 0.321 0.887
Se 0.252 0.510 0.157
Se 0.241 0.898 0.729
Se 0.605 0.079 0.006
Se 0.878 0.710 0.460
Se 0.254 0.681 0.938
Se 0.498 0.308 0.346
Se 0.631 0.912 0.272
Se 0.999 0.138 0.591
Se 0.387 0.326 0.877
Se 0.753 0.510 0.159
Se 0.744 0.897 0.731
Se 0.108 0.081 0.004
Ti has 5 Se at 2.33–2.66 Å; Si has 4 Se at 2.18–2.34 Å; Pb has 3 Se at 2.76–2.78 Å.
Volume 26.40 Å³/atom. Energy +5.8 meV/atom.
By those neighbours, the Ti polyhedra share edges with one another and form chains; the Si polyhedra share corners and edges with one another and form chains; no two Pb share an anion. All the bonds between cations and anions together form chains and sheets.

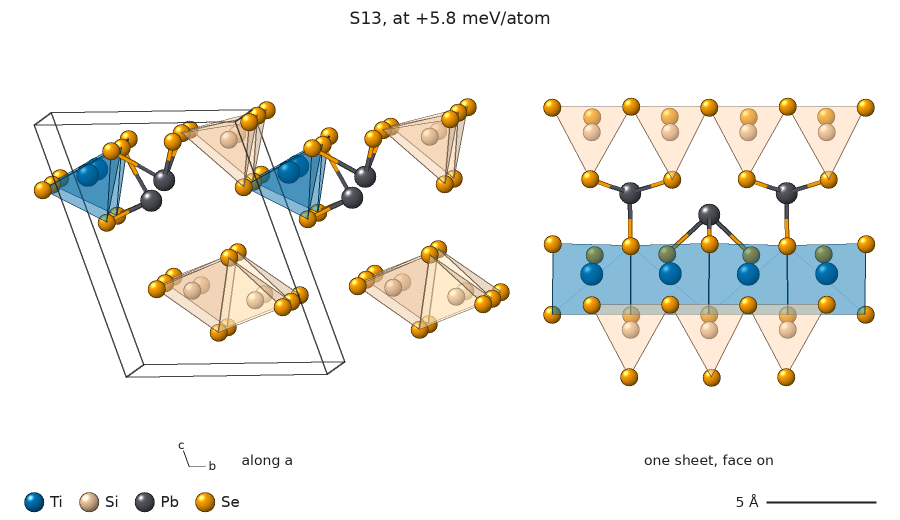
S13, at +5.8 meV/atom, seen along a (left) and as one sheet, face on (right), with its conventional cell outlined. Polyhedra are drawn round Ti and Si.

S14, with 14 atoms in the cell that was calculated:
P1; a 3.602, b 9.349, c 11.879, α 71.6, β 83.2, γ 79.5
Ti 0.913 0.198 0.224
Si 0.006 0.449 0.697
Si 0.866 0.780 0.656
Si 0.585 0.951 0.107
Pb 0.245 0.532 0.264
Se 0.815 0.261 0.399
Se 0.971 0.643 0.524
Se 0.298 0.944 0.633
Se 0.491 0.975 0.294
Se 0.051 0.099 0.012
Se 0.718 0.725 0.080
Se 0.380 0.371 0.102
Se 0.898 0.586 0.828
Se 0.575 0.285 0.718
Ti has 5 Se at 2.31–2.66 Å; Si has 4 Se at 2.20–2.34 Å; Pb has 5 Se at 2.74–3.11 Å.
Volume 26.60 Å³/atom. Energy +6.4 meV/atom.
By those neighbours, the Ti polyhedra share edges with one another and form chains; the Si polyhedra share corners and edges with one another and form chains; the Pb polyhedra share edges with one another and form chains. All the bonds between cations and anions together form chains and sheets.

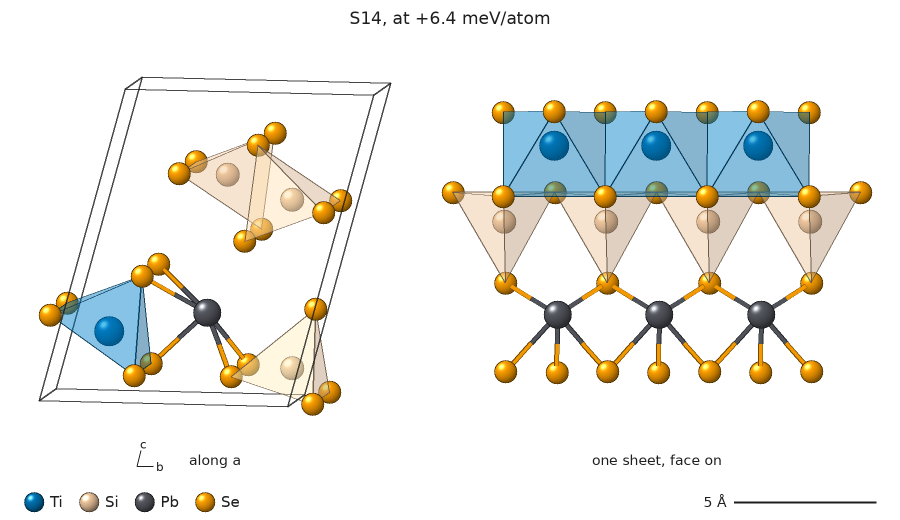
S14, at +6.4 meV/atom, seen along a (left) and as one sheet, face on (right), with its conventional cell outlined. Polyhedra are drawn round Ti and Si.

S15, with 14 atoms in the cell that was calculated:
P1; a 3.602, b 9.355, c 11.961, α 71.0, β 81.5, γ 79.0
Ti 0.318 0.786 0.775
Si 0.184 0.533 0.301
Si 0.328 0.201 0.343
Si 0.638 0.032 0.891
Pb 0.003 0.452 0.735
Se 0.435 0.724 0.600
Se 0.197 0.337 0.475
Se 0.898 0.036 0.366
Se 0.741 0.010 0.705
Se 0.165 0.883 0.987
Se 0.510 0.258 0.918
Se 0.845 0.612 0.896
Se 0.315 0.396 0.170
Se 0.613 0.696 0.280
Ti has 5 Se at 2.31–2.66 Å; Si has 4 Se at 2.20–2.33 Å; Pb has 5 Se at 2.74–3.10 Å.
Volume 26.61 Å³/atom. Energy +6.4 meV/atom.
By those neighbours, the Ti polyhedra share edges with one another and form chains; the Si polyhedra share corners and edges with one another and form chains; the Pb polyhedra share edges with one another and form chains. All the bonds between cations and anions together form chains and sheets.

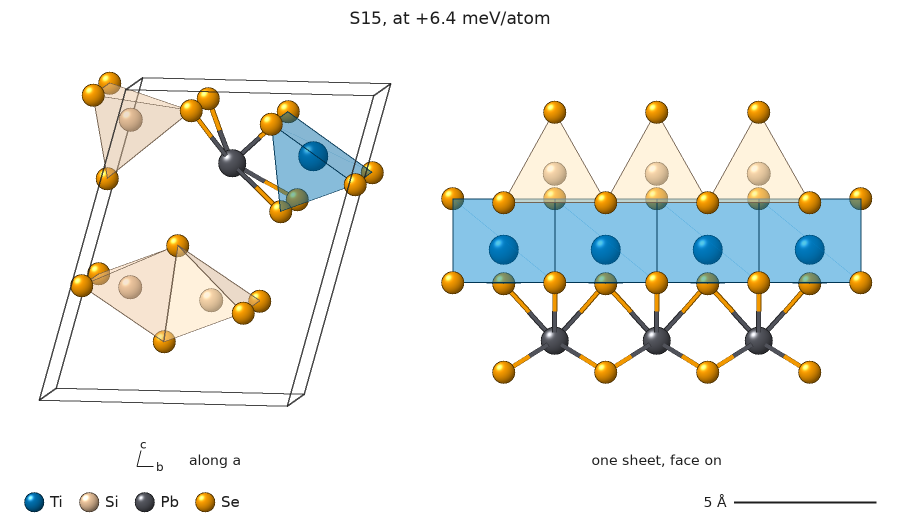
S15, at +6.4 meV/atom, seen along a (left) and as one sheet, face on (right), with its conventional cell outlined. Polyhedra are drawn round Ti and Si.

S16, with 56 atoms in the cell that was calculated:
P1; a 6.102, b 14.433, c 16.651, α 84.0, β 87.1, γ 86.7
Ti 0.181 0.197 0.953
Ti 0.602 0.276 0.041
Ti 0.360 0.727 0.957
Ti 0.792 0.799 0.044
Si 0.426 0.344 0.443
Si 0.428 0.171 0.538
Si 0.921 0.421 0.334
Si 0.908 0.093 0.648
Si 0.770 0.187 0.834
Si 0.028 0.301 0.158
Si 0.692 0.820 0.467
Si 0.515 0.654 0.556
Si 0.173 0.902 0.358
Si 0.031 0.581 0.665
Si 0.939 0.703 0.840
Si 0.224 0.811 0.167
Pb 0.490 0.499 0.171
Pb 0.373 0.992 0.788
Pb 0.714 0.009 0.205
Pb 0.479 0.503 0.824
Se 0.476 0.120 0.031
Se 0.313 0.356 0.964
Se 0.395 0.298 0.178
Se 0.329 0.314 0.578
Se 0.946 0.175 0.097
Se 0.767 0.395 0.460
Se 0.363 0.202 0.404
Se 0.269 0.462 0.359
Se 0.402 0.182 0.816
Se 0.876 0.281 0.286
Se 0.843 0.309 0.901
Se 0.903 0.230 0.706
Se 0.094 0.037 0.287
Se 0.848 0.414 0.076
Se 0.952 0.070 0.909
Se 0.786 0.122 0.522
Se 0.123 0.453 0.744
Se 0.269 0.046 0.611
Se 0.661 0.645 0.031
Se 0.499 0.883 0.967
Se 0.592 0.814 0.182
Se 0.539 0.800 0.595
Se 0.134 0.691 0.099
Se 0.028 0.870 0.486
Se 0.667 0.674 0.428
Se 0.527 0.937 0.384
Se 0.571 0.706 0.820
Se 0.099 0.773 0.298
Se 0.026 0.829 0.901
Se 0.081 0.722 0.710
Se 0.833 0.550 0.256
Se 0.037 0.928 0.092
Se 0.122 0.589 0.921
Se 0.680 0.540 0.643
Se 0.814 0.967 0.726
Se 0.183 0.599 0.537
Ti has 6 Se at 2.40–2.73 Å; Si has 4 Se at 2.21–2.34 Å; Pb has 4 or 5 Se at 2.76–3.40 Å (uncounted ones from 3.36).
Volume 25.97 Å³/atom. Energy +6.6 meV/atom.
By those neighbours, the Ti polyhedra share edges with one another and form chains; the Si polyhedra share corners and edges with one another and form chains; no two Pb share an anion. All the bonds between cations and anions together form a three-dimensional network.

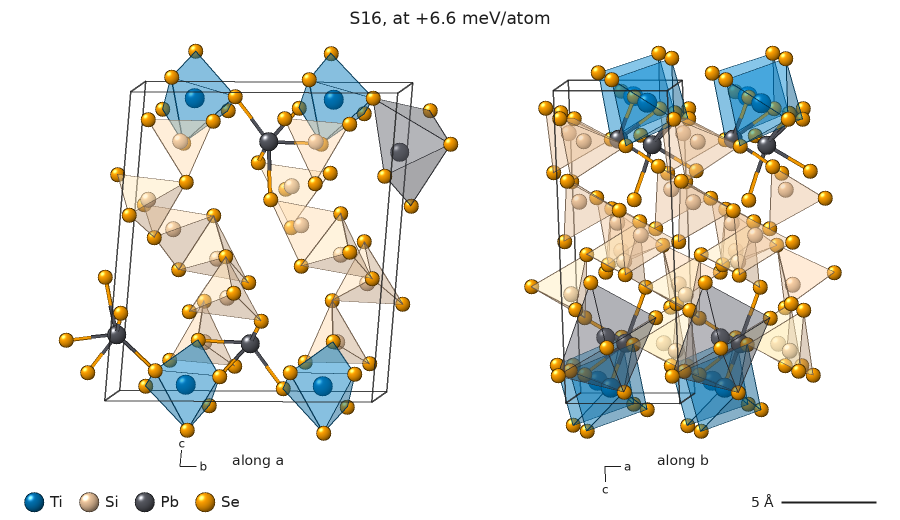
S16, at +6.6 meV/atom, seen along a (left) and along b (right), with its conventional cell outlined. Polyhedra are drawn round Ti, Si and Pb where four to nine neighbours enclose it.

S17, with 28 atoms in the cell that was calculated:
P1; a 3.579, b 11.827, c 18.049, α 108.4, β 90.0, γ 90.0
Ti 0.021 0.029 0.013
Ti 0.522 0.189 0.915
Si 0.524 0.643 0.203
Si 0.524 0.229 0.398
Si 0.522 0.867 0.109
Si 0.524 0.605 0.715
Si 0.526 0.797 0.595
Si 0.525 0.007 0.492
Pb 0.025 0.426 0.296
Pb 0.022 0.406 0.822
Se 0.525 0.427 0.423
Se 0.024 0.551 0.127
Se 0.021 0.789 0.025
Se 0.022 0.236 0.032
Se 0.024 0.914 0.418
Se 0.522 0.064 0.127
Se 0.024 0.142 0.319
Se 0.523 0.845 0.227
Se 0.525 0.630 0.324
Se 0.522 0.405 0.946
Se 0.024 0.495 0.647
Se 0.025 0.698 0.524
Se 0.525 0.209 0.519
Se 0.521 0.959 0.915
Se 0.525 0.998 0.616
Se 0.021 0.132 0.815
Se 0.526 0.800 0.721
Se 0.523 0.614 0.841
Ti has 5 or 6 Se at 2.35–2.72 Å; Si has 4 Se at 2.23–2.33 Å; Pb has 4 or 5 Se at 2.87–3.22 Å.
Volume 25.90 Å³/atom. Energy +6.6 meV/atom.

S18, with 56 atoms in the cell that was calculated:
P1; a 6.079, b 14.519, c 16.660, α 85.0, β 87.7, γ 80.4
Ti 0.256 0.201 0.948
Ti 0.672 0.269 0.037
Ti 0.301 0.729 0.963
Ti 0.722 0.797 0.052
Si 0.471 0.349 0.439
Si 0.536 0.175 0.532
Si 0.945 0.423 0.329
Si 0.044 0.097 0.638
Si 0.833 0.184 0.825
Si 0.086 0.295 0.154
Si 0.594 0.821 0.471
Si 0.466 0.654 0.559
Si 0.053 0.902 0.365
Si 0.003 0.581 0.668
Si 0.883 0.706 0.844
Si 0.147 0.808 0.176
Pb 0.489 0.493 0.168
Pb 0.385 0.978 0.799
Pb 0.563 0.009 0.208
Pb 0.474 0.505 0.826
Se 0.572 0.116 0.022
Se 0.349 0.356 0.964
Se 0.457 0.290 0.175
Se 0.389 0.319 0.574
Se 0.039 0.166 0.093
Se 0.801 0.399 0.456
Se 0.449 0.205 0.399
Se 0.283 0.466 0.356
Se 0.466 0.175 0.811
Se 0.942 0.280 0.282
Se 0.881 0.306 0.897
Se 0.965 0.233 0.701
Se 0.929 0.036 0.295
Se 0.875 0.410 0.074
Se 0.046 0.069 0.904
Se 0.909 0.131 0.513
Se 0.133 0.453 0.745
Se 0.419 0.053 0.607
Se 0.625 0.643 0.033
Se 0.399 0.882 0.982
Se 0.517 0.811 0.191
Se 0.446 0.802 0.598
Se 0.091 0.688 0.104
Se 0.919 0.870 0.492
Se 0.608 0.674 0.431
Se 0.399 0.939 0.389
Se 0.511 0.711 0.825
Se 0.028 0.769 0.304
Se 0.934 0.834 0.907
Se 0.015 0.723 0.714
Se 0.813 0.552 0.253
Se 0.929 0.927 0.102
Se 0.095 0.591 0.923
Se 0.661 0.540 0.645
Se 0.979 0.972 0.715
Se 0.146 0.598 0.540
Ti has 6 Se at 2.43–2.75 Å; Si has 4 Se at 2.22–2.32 Å; Pb has 4 or 5 Se at 2.75–3.35 Å (uncounted ones from 3.33).
Volume 25.78 Å³/atom. Energy +7.0 meV/atom.

S19, with 56 atoms in the cell that was calculated:
P1; a 6.093, b 14.602, c 16.533, α 85.3, β 87.4, γ 87.5
Ti 0.667 0.705 0.454
Ti 0.096 0.780 0.543
Ti 0.876 0.220 0.459
Ti 0.295 0.296 0.549
Si 0.959 0.841 0.952
Si 0.775 0.675 0.035
Si 0.445 0.920 0.845
Si 0.291 0.594 0.142
Si 0.233 0.689 0.334
Si 0.523 0.804 0.664
Si 0.148 0.331 0.964
Si 0.143 0.159 0.052
Si 0.644 0.411 0.858
Si 0.628 0.087 0.159
Si 0.447 0.193 0.340
Si 0.725 0.314 0.668
Pb 0.001 0.002 0.686
Pb 0.737 0.492 0.298
Pb 0.204 0.508 0.700
Pb 0.922 0.986 0.321
Se 0.958 0.626 0.530
Se 0.797 0.859 0.471
Se 0.892 0.803 0.681
Se 0.807 0.817 0.080
Se 0.432 0.679 0.599
Se 0.293 0.894 0.973
Se 0.928 0.699 0.907
Se 0.800 0.957 0.870
Se 0.865 0.689 0.316
Se 0.384 0.783 0.794
Se 0.326 0.810 0.402
Se 0.365 0.723 0.204
Se 0.563 0.544 0.790
Se 0.344 0.915 0.583
Se 0.415 0.574 0.410
Se 0.935 0.559 0.116
Se 0.519 0.970 0.243
Se 0.436 0.627 0.014
Se 0.162 0.142 0.538
Se 0.008 0.375 0.470
Se 0.093 0.314 0.688
Se 0.052 0.298 0.099
Se 0.639 0.192 0.600
Se 0.496 0.373 0.984
Se 0.070 0.194 0.919
Se 0.994 0.451 0.888
Se 0.081 0.185 0.324
Se 0.583 0.281 0.796
Se 0.532 0.319 0.405
Se 0.601 0.226 0.214
Se 0.366 0.047 0.767
Se 0.543 0.429 0.591
Se 0.623 0.085 0.425
Se 0.501 0.112 0.033
Se 0.368 0.461 0.212
Se 0.986 0.039 0.126
Ti has 6 Se at 2.41–2.74 Å; Si has 4 Se at 2.22–2.32 Å; Pb has 4 or 5 Se at 2.78–3.27 Å (uncounted ones from 3.35).
Volume 26.13 Å³/atom. Energy +7.8 meV/atom.

S20, with 56 atoms in the cell that was calculated:
P1; a 6.121, b 14.372, c 16.574, α 84.1, β 88.6, γ 82.1
Ti 0.270 0.207 0.948
Ti 0.697 0.274 0.037
Ti 0.305 0.737 0.967
Ti 0.743 0.791 0.048
Si 0.530 0.342 0.442
Si 0.384 0.175 0.531
Si 0.998 0.416 0.334
Si 0.922 0.097 0.637
Si 0.840 0.194 0.826
Si 0.120 0.294 0.157
Si 0.605 0.820 0.466
Si 0.470 0.650 0.553
Si 0.068 0.900 0.361
Si 0.001 0.580 0.661
Si 0.072 0.715 0.828
Si 0.168 0.803 0.174
Pb 0.534 0.494 0.170
Pb 0.409 0.991 0.797
Pb 0.585 0.998 0.201
Pb 0.498 0.525 0.825
Se 0.589 0.120 0.020
Se 0.381 0.361 0.964
Se 0.490 0.290 0.176
Se 0.385 0.323 0.570
Se 0.059 0.168 0.092
Se 0.855 0.394 0.462
Se 0.534 0.194 0.404
Se 0.342 0.458 0.355
Se 0.471 0.191 0.810
Se 0.985 0.273 0.286
Se 0.906 0.315 0.896
Se 0.957 0.231 0.696
Se 0.944 0.034 0.289
Se 0.913 0.412 0.077
Se 0.053 0.074 0.901
Se 0.574 0.057 0.615
Se 0.157 0.461 0.744
Se 0.057 0.125 0.509
Se 0.103 0.682 0.102
Se 0.422 0.888 0.986
Se 0.539 0.798 0.190
Se 0.447 0.799 0.591
Se 0.938 0.835 0.905
Se 0.930 0.871 0.489
Se 0.615 0.672 0.426
Se 0.415 0.939 0.383
Se 0.638 0.640 0.019
Se 0.045 0.764 0.303
Se 0.432 0.739 0.815
Se 0.921 0.728 0.705
Se 0.865 0.546 0.259
Se 0.954 0.923 0.099
Se 0.116 0.588 0.921
Se 0.664 0.532 0.638
Se 0.045 0.961 0.708
Se 0.146 0.597 0.533
Ti has 6 Se at 2.42–2.76 Å; Si has 4 Se at 2.21–2.32 Å; Pb has 5 Se at 2.76–3.33 Å.
Volume 25.65 Å³/atom. Energy +7.9 meV/atom.

S27, with 14 atoms in the cell that was calculated:
P1; a 3.601, b 9.451, c 11.473, α 102.4, β 91.4, γ 100.4
Ti 0.839 0.217 0.784
Si 0.541 0.526 0.310
Si 0.695 0.849 0.350
Si 0.214 0.953 0.893
Pb 0.486 0.546 0.736
Se 0.862 0.293 0.606
Se 0.649 0.701 0.484
Se 0.272 0.008 0.371
Se 0.233 0.006 0.709
Se 0.785 0.088 0.992
Se 0.091 0.725 0.914
Se 0.423 0.377 0.905
Se 0.591 0.673 0.178
Se 0.965 0.367 0.290
Ti has 5 Se at 2.31–2.66 Å; Si has 4 Se at 2.20–2.34 Å; Pb has 5 Se at 2.76–3.08 Å.
Volume 26.74 Å³/atom. Energy +9.1 meV/atom.
By those neighbours, the Ti polyhedra share edges with one another and form chains; the Si polyhedra share corners and edges with one another and form chains; the Pb polyhedra share edges with one another and form chains. All the bonds between cations and anions together form chains and sheets.

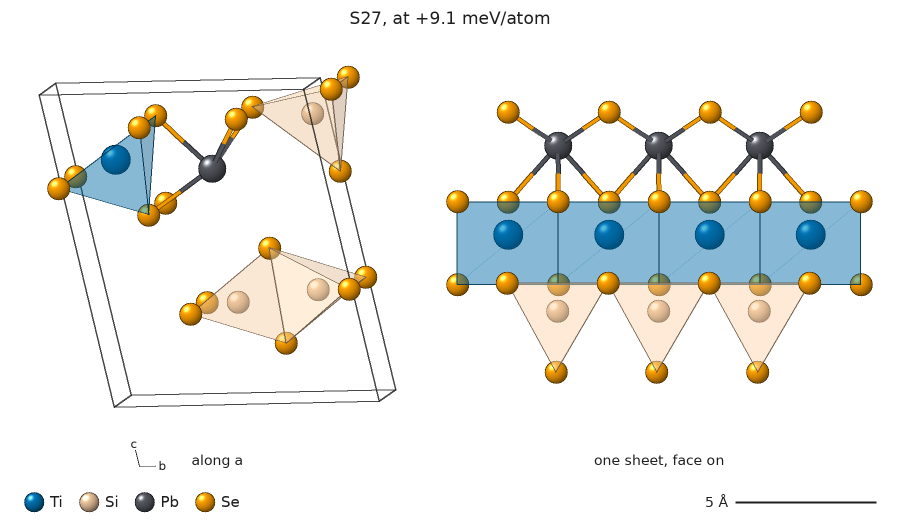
S27, at +9.1 meV/atom, seen along a (left) and as one sheet, face on (right), with its conventional cell outlined. Polyhedra are drawn round Ti and Si.

S59, with 28 atoms in the cell that was calculated:
P1; a 6.298, b 10.409, c 12.979, α 112.6, β 98.8, γ 92.2
Ti 0.503 0.514 0.119
Ti 0.998 0.372 0.110
Si 0.540 0.910 0.202
Si 0.292 0.082 0.643
Si 0.048 0.851 0.677
Si 0.788 0.605 0.679
Si 0.533 0.337 0.646
Si 0.050 0.113 0.218
Pb 0.049 0.710 0.072
Pb 0.528 0.144 0.078
Se 0.692 0.817 0.687
Se 0.900 0.964 0.286
Se 0.018 0.078 0.033
Se 0.227 0.059 0.805
Se 0.117 0.872 0.517
Se 0.645 0.127 0.634
Se 0.483 0.822 0.015
Se 0.401 0.750 0.259
Se 0.405 0.118 0.302
Se 0.172 0.278 0.624
Se 0.389 0.414 0.235
Se 0.182 0.439 0.969
Se 0.682 0.528 0.807
Se 0.629 0.420 0.519
Se 0.153 0.654 0.699
Se 0.669 0.321 0.968
Se 0.909 0.317 0.281
Se 0.891 0.598 0.225
Ti has 5 or 6 Se at 2.31–2.85 Å; Si has 4 Se at 2.21–2.33 Å; Pb has 5 or 7 Se at 2.85–3.31 Å.
Volume 27.57 Å³/atom. Energy +10.9 meV/atom.
By those neighbours, the Ti polyhedra share edges with one another and form chains; the Si polyhedra share corners and edges with one another and form chains; the Pb polyhedra share corners with one another and form chains. All the bonds between cations and anions together form chains and sheets.

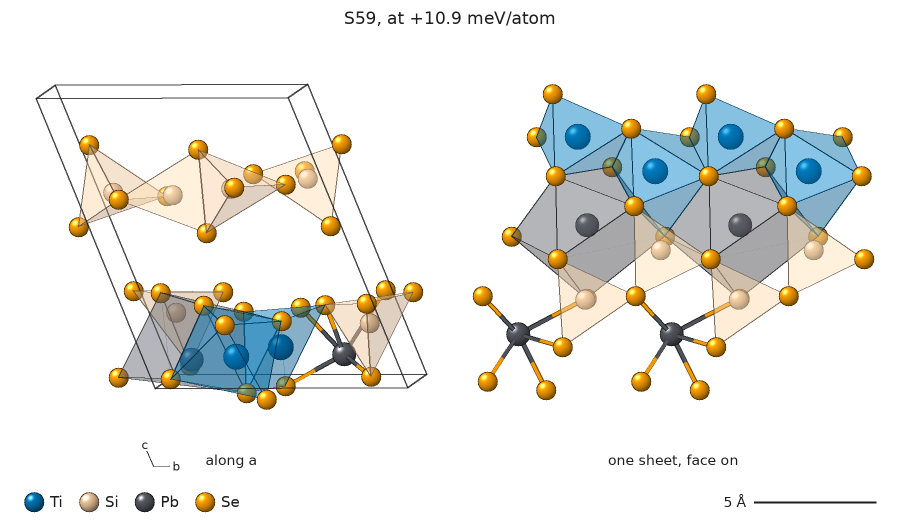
S59, at +10.9 meV/atom, seen along a (left) and as one sheet, face on (right), with its conventional cell outlined. Polyhedra are drawn round Ti, Si and Pb where four to nine neighbours enclose it.

S91, with 28 atoms in the cell that was calculated:
P1; a 6.297, b 10.548, c 12.153, α 82.0, β 79.9, γ 87.3
Ti 0.426 0.520 0.870
Ti 0.928 0.385 0.878
Si 0.452 0.893 0.810
Si 0.780 0.760 0.340
Si 0.024 0.508 0.346
Si 0.268 0.258 0.341
Si 0.524 0.009 0.335
Si 0.946 0.088 0.787
Pb 0.850 0.721 0.932
Pb 0.384 0.173 0.918
Se 0.377 0.458 0.353
Se 0.137 0.908 0.736
Se 0.855 0.128 0.967
Se 0.976 0.661 0.198
Se 0.841 0.611 0.487
Se 0.427 0.806 0.324
Se 0.410 0.875 0.995
Se 0.619 0.716 0.748
Se 0.649 0.064 0.703
Se 0.880 0.964 0.346
Se 0.621 0.385 0.753
Se 0.642 0.487 0.022
Se 0.452 0.163 0.193
Se 0.340 0.105 0.481
Se 0.911 0.307 0.341
Se 0.156 0.389 0.022
Se 0.133 0.265 0.714
Se 0.111 0.569 0.764
Ti has 5 or 6 Se at 2.32–2.80 Å; Si has 4 Se at 2.20–2.34 Å; Pb has 5 or 8 Se at 2.84–3.43 Å (uncounted ones from 3.43).
Volume 28.10 Å³/atom. Energy +12.7 meV/atom.
By those neighbours, the Ti polyhedra share edges with one another and form chains; the Si polyhedra share corners and edges with one another and form chains; the Pb polyhedra share corners with one another and form chains. All the bonds between cations and anions together form sheets.

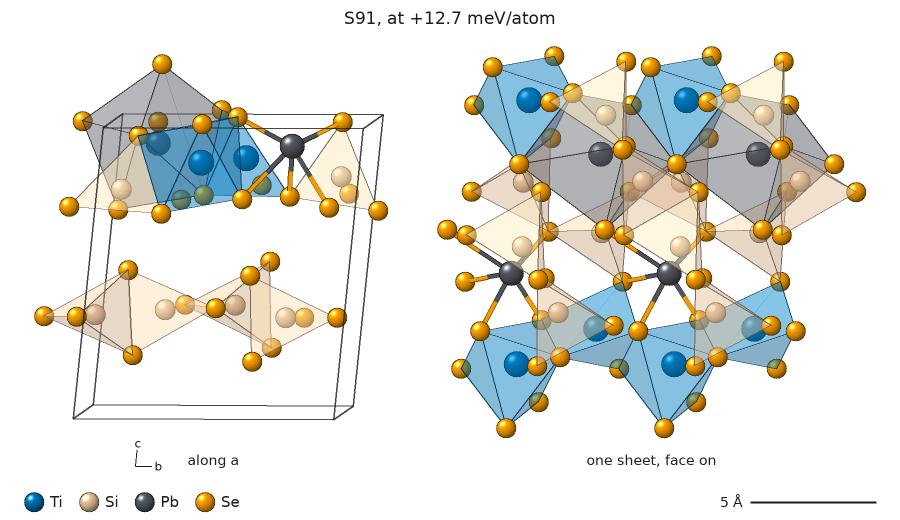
S91, at +12.7 meV/atom, seen along a (left) and as one sheet, face on (right), with its conventional cell outlined. Polyhedra are drawn round Ti, Si and Pb where four to nine neighbours enclose it.

S96, with 42 atoms in the cell that was calculated:
P1; a 6.494, b 12.054, c 15.890, α 101.2, β 95.4, γ 93.6
Ti 0.652 0.144 0.037
Ti 0.707 0.134 0.261
Ti 0.240 0.147 0.365
Si 0.180 0.186 0.935
Si 0.989 0.657 0.169
Si 0.175 0.645 0.004
Si 0.260 0.227 0.577
Si 0.387 0.647 0.848
Si 0.569 0.665 0.686
Si 0.072 0.218 0.735
Si 0.698 0.672 0.511
Si 0.831 0.666 0.338
Pb 0.328 0.978 0.695
Pb 0.723 0.118 0.488
Pb 0.158 0.096 0.134
Se 0.510 0.616 0.978
Se 0.043 0.321 0.866
Se 0.566 0.996 0.107
Se 0.136 0.796 0.110
Se 0.012 0.507 0.060
Se 0.666 0.687 0.210
Se 0.934 0.052 0.953
Se 0.441 0.092 0.880
Se 0.365 0.281 0.058
Se 0.885 0.651 0.636
Se 0.981 0.318 0.630
Se 0.925 0.040 0.711
Se 0.552 0.800 0.807
Se 0.449 0.511 0.734
Se 0.049 0.667 0.870
Se 0.183 0.049 0.503
Se 0.442 0.311 0.492
Se 0.425 0.217 0.711
Se 0.153 0.636 0.298
Se 0.392 0.261 0.276
Se 0.491 0.999 0.330
Se 0.830 0.814 0.452
Se 0.685 0.526 0.397
Se 0.385 0.699 0.564
Se 0.978 0.998 0.271
Se 0.846 0.266 0.163
Se 0.910 0.259 0.389
Ti has 5 or 6 Se at 2.34–2.73 Å; Si has 4 Se at 2.22–2.36 Å; Pb has 3 to 6 Se at 2.79–3.22 Å.
Volume 28.82 Å³/atom. Energy +13.1 meV/atom.
By those neighbours, the Ti polyhedra share edges with one another and form chains; the Si polyhedra share corners and edges with one another and form isolated groups and chains; no two Pb share an anion. All the bonds between cations and anions together form chains and sheets.

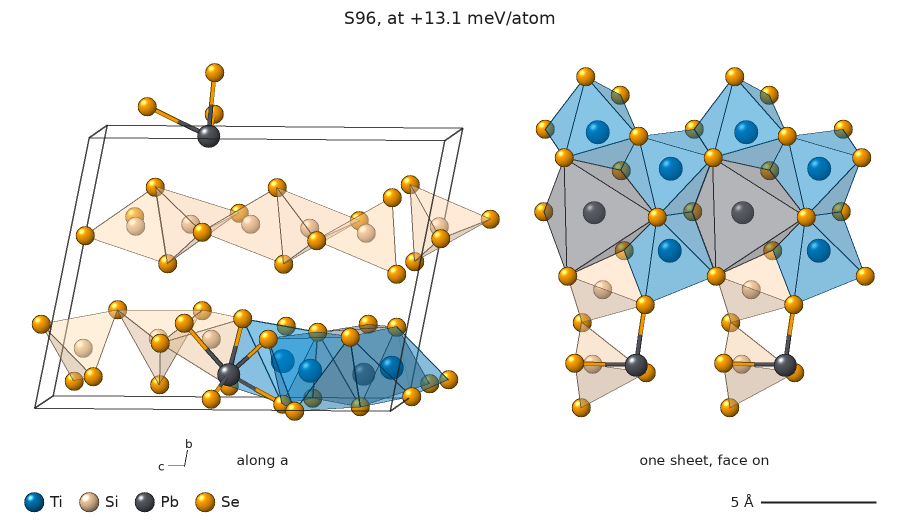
S96, at +13.1 meV/atom, seen along a (left) and as one sheet, face on (right), with its conventional cell outlined. Polyhedra are drawn round Ti, Si and Pb where four to nine neighbours enclose it.

The lowest state's formation energy from the elements is -0.616 eV per atom. It lies at +60.3 meV/atom against the lowest mixture of the competing phases that were tried. At 0 K in this potential, TiSi3PbSe9 is unstable against decomposition into TiSe2, SiPb2Se4 and SiSe2. In this potential, at 100, 200, 300, 450, 600 and 750 K TiSi3PbSe9 is unstable, and would split into SiPb2Se4, SiSe2 and TiSe2; at 900 K it is unstable, and would split into PbSe, SiSe2 and TiSe2.
